# Bound pairs of defects: Cs16ScGaFeCoH28, polymorph F2

The nominal charges in Cs16ScGaFeCoH28 are Cs +1, Sc +3, Ga +3, Fe +3, Co +3 and H -1.

Defects of opposite charge attract, and two antisites that undo each other can sit side by side. So the cheapest neutral exchanges or pairs of vacancies were put in one cell and relaxed, the first on its chosen site and the second on the nearest site of its kind. A vacancy near its own interstitial wasn't tried. Such a pair may heal, but where it doesn't it can be much cheaper than the two apart. Such a cell is neutral, but its dipole still meets its images. That is taken away as for two point charges, of the size that the two have when apart, in the static permittivity, and half of it joins the error bar, taken at their nominal charges if those are larger. That permittivity is in doubt, as it is that of F2-1 with intermediate-spin iron and a large U.

The supercell of 96 atoms, the settings of VASP's r²SCAN+rVV10+U, the formation energy and the crystal's chemical potentials are those of the native point defects. There the perfect cell's energy was −1099.7685 eV, and the band edges gave E_v = 0.310 eV and a gap of 2.29 eV.

The valence top is a level of single Fe ions, on which holes trap themselves by 0.23 eV. So where a host Fe holds a defect's carrier, a transition level no more than 0.1 eV deeper than that is that of the host's own holes, which the defect hardly binds. Each charge's carriers may have ended on other ions, so such a level that skips a charge is no sign of a negative U.

## The Co-on-Fe antisite with the Fe-on-Co antisite

The two sites are 4.88 Å apart in the perfect crystal. VASP printed this energy after each step of the relaxation, in eV, and then these last iterations.

```
   1 F= -.10994147E+04 E0= -.10994147E+04  d E =-.605092E-46  mag=     2.0000
   1 F= -.10992407E+04 E0= -.10992407E+04  d E =-.109924E+04  mag=     1.9983
   2 F= -.10996516E+04 E0= -.10996516E+04  d E =-.109965E+04  mag=     1.9984
   3 F= -.10996883E+04 E0= -.10996883E+04  d E =-.109969E+04  mag=     2.0022
   4 F= -.10997282E+04 E0= -.10997282E+04  d E =-.109973E+04  mag=     2.0009
   5 F= -.10997267E+04 E0= -.10997267E+04  d E =-.109973E+04  mag=     1.9996
   6 F= -.10997477E+04 E0= -.10997477E+04  d E =-.109975E+04  mag=     1.9993
   7 F= -.10997468E+04 E0= -.10997468E+04  d E =-.109975E+04  mag=     2.0004
   8 F= -.10997494E+04 E0= -.10997494E+04  d E =-.109975E+04  mag=     1.9983
   9 F= -.10997491E+04 E0= -.10997491E+04  d E =-.109975E+04  mag=     2.0002
  10 F= -.10997504E+04 E0= -.10997504E+04  d E =-.109975E+04  mag=     2.0000
  11 F= -.10997501E+04 E0= -.10997501E+04  d E =-.109975E+04  mag=     2.0011
  12 F= -.10997509E+04 E0= -.10997509E+04  d E =-.109975E+04  mag=     1.9991
  13 F= -.10997499E+04 E0= -.10997499E+04  d E =-.109975E+04  mag=     1.9995
   1 F= -.10997512E+04 E0= -.10997512E+04  d E =-.421878E-48  mag=     2.0000

       N       E                     dE             d eps       ncg     rms          rms(c)
...
DAV:   3    -0.109976136350E+04    0.52937E-01   -0.10169E-01   952   0.106E+00    0.510E-01
DAV:   4    -0.109975150947E+04    0.98540E-02   -0.62997E-02  1248   0.781E-01    0.155E-01
DAV:   5    -0.109975203758E+04   -0.52811E-03   -0.67765E-03  1040   0.214E-01    0.128E-01
DAV:   6    -0.109975170495E+04    0.33263E-03   -0.63885E-04   776   0.830E-02    0.929E-02
DAV:   7    -0.109975124167E+04    0.46328E-03   -0.11776E-03   880   0.117E-01    0.304E-02
DAV:   8    -0.109975124172E+04   -0.51747E-07   -0.92835E-04   808   0.810E-02
   1 F= -.10997512E+04 E0= -.10997512E+04  d E =-.421878E-48  mag=     2.0000

  free  energy   TOTEN  =     -1099.75124172 eV
  energy  without entropy=    -1099.75124172  energy(sigma->0) =    -1099.75124172
```

With the other k-point the same atoms gave this.

```
   1 F= -.10997423E+04 E0= -.10997423E+04  d E =-.218319E-48  mag=     2.0001
```

Among the native defects, the two relaxed states gave these values.

| State | E_defect − E_perfect (eV) | Far atoms' constant (V) | E_corr (eV) | E_f against the pure elements, at E_F = 0 (eV) |
|---|---|---|---|---|
| Co-on-Fe antisite at 0 | −0.880 | 0.000 | 0.000 | −0.93 |
| Fe-on-Co antisite at 0 | 0.900 | 0.000 | 0.000 | 0.96 |

The pair's cell lies −1099.7512 − (−1099.7685) = 0.017 eV from the perfect one, and its largest force ended at 0.035 eV/Å. The relaxation and the second sampling of k took 42 min of wall time on 16 CPU cores. Far apart the two are cheapest at charges 0 and 0, where they cost (−0.880) + (0.000) + (0.900) + (0.000) = 0.021 eV, counting each one's difference and its correction. Their binding energy is 0.021 − (0.017) = 0.00 ± 0.01 eV, where a positive value means that they attract. The error bar covers the k-points, the corrections and the three relaxations, and leaves out strain between images and the functional. An exchange adds and removes nothing, so the pair costs 0.02 eV under any conditions.

## The Cs vacancy with the H vacancy

The two sites are 2.88 Å apart in the perfect crystal. VASP printed this energy after each step of the relaxation, in eV, and then these last iterations.

```
   1 F= -.10680483E+04 E0= -.10680483E+04  d E =-.493399E-11  mag=     2.0001
   1 F= -.10685273E+04 E0= -.10685273E+04  d E =-.106853E+04  mag=     2.0004
   2 F= -.10684729E+04 E0= -.10684729E+04  d E =-.106847E+04  mag=     1.9995
   3 F= -.10687273E+04 E0= -.10687273E+04  d E =-.106873E+04  mag=     2.0002
   4 F= -.10687590E+04 E0= -.10687590E+04  d E =-.106876E+04  mag=     1.9996
   5 F= -.10688466E+04 E0= -.10688466E+04  d E =-.106885E+04  mag=     1.9995
   6 F= -.10688606E+04 E0= -.10688606E+04  d E =-.106886E+04  mag=     1.9996
   7 F= -.10689069E+04 E0= -.10689069E+04  d E =-.106891E+04  mag=     1.9995
   8 F= -.10689194E+04 E0= -.10689194E+04  d E =-.106892E+04  mag=     2.0000
   9 F= -.10689381E+04 E0= -.10689381E+04  d E =-.106894E+04  mag=     2.0003
  10 F= -.10689554E+04 E0= -.10689554E+04  d E =-.106896E+04  mag=     2.0003
  11 F= -.10689664E+04 E0= -.10689664E+04  d E =-.106897E+04  mag=     1.9999
  12 F= -.10689746E+04 E0= -.10689746E+04  d E =-.106897E+04  mag=     2.0000
  13 F= -.10689882E+04 E0= -.10689882E+04  d E =-.106899E+04  mag=     2.0002
  14 F= -.10689997E+04 E0= -.10689997E+04  d E =-.106900E+04  mag=     1.9999
  15 F= -.10690116E+04 E0= -.10690116E+04  d E =-.106901E+04  mag=     2.0006
  16 F= -.10690155E+04 E0= -.10690155E+04  d E =-.106902E+04  mag=     1.9999
  17 F= -.10690214E+04 E0= -.10690214E+04  d E =-.106902E+04  mag=     2.0005
  18 F= -.10690255E+04 E0= -.10690255E+04  d E =-.106903E+04  mag=     1.9998
  19 F= -.10690293E+04 E0= -.10690293E+04  d E =-.106903E+04  mag=     1.9998
  20 F= -.10690325E+04 E0= -.10690325E+04  d E =-.106903E+04  mag=     2.0004
  21 F= -.10690359E+04 E0= -.10690359E+04  d E =-.106904E+04  mag=     2.0005
  22 F= -.10690397E+04 E0= -.10690397E+04  d E =-.106904E+04  mag=     2.0000
  23 F= -.10690461E+04 E0= -.10690461E+04  d E =-.106905E+04  mag=     2.0003
  24 F= -.10690770E+04 E0= -.10690770E+04  d E =-.106908E+04  mag=     2.0002
  25 F= -.10691278E+04 E0= -.10691278E+04  d E =-.106913E+04  mag=     2.0001
  26 F= -.10691824E+04 E0= -.10691824E+04  d E =-.106918E+04  mag=     1.9999
  27 F= -.10692345E+04 E0= -.10692345E+04  d E =-.106923E+04  mag=     2.0002
  28 F= -.10693214E+04 E0= -.10693214E+04  d E =-.106932E+04  mag=     2.0003
  29 F= -.10694802E+04 E0= -.10694802E+04  d E =-.106948E+04  mag=     2.0000
  30 F= -.10696201E+04 E0= -.10696201E+04  d E =-.106962E+04  mag=     1.9999
  31 F= -.10697038E+04 E0= -.10697038E+04  d E =-.106970E+04  mag=     2.0000
  32 F= -.10696221E+04 E0= -.10696221E+04  d E =-.106962E+04  mag=     2.0001
  33 F= -.10698710E+04 E0= -.10698710E+04  d E =-.106987E+04  mag=     1.9999
  34 F= -.10698729E+04 E0= -.10698729E+04  d E =-.106987E+04  mag=     2.0002
  35 F= -.10699229E+04 E0= -.10699229E+04  d E =-.106992E+04  mag=     2.0000
  36 F= -.10699308E+04 E0= -.10699308E+04  d E =-.106993E+04  mag=     2.0000
  37 F= -.10699511E+04 E0= -.10699511E+04  d E =-.106995E+04  mag=     2.0000
  38 F= -.10699655E+04 E0= -.10699655E+04  d E =-.106997E+04  mag=     2.0000
  39 F= -.10699812E+04 E0= -.10699812E+04  d E =-.106998E+04  mag=     2.0001
  40 F= -.10699880E+04 E0= -.10699880E+04  d E =-.106999E+04  mag=     2.0000
  41 F= -.10699951E+04 E0= -.10699951E+04  d E =-.107000E+04  mag=     2.0000
  42 F= -.10699966E+04 E0= -.10699966E+04  d E =-.107000E+04  mag=     2.0000
   1 F= -.10699992E+04 E0= -.10699992E+04  d E =-.477405E-78  mag=     2.0000
   1 F= -.10698358E+04 E0= -.10698358E+04  d E =-.562733E-12  mag=     2.0002
   1 F= -.10699986E+04 E0= -.10699986E+04  d E =-.234694E-14  mag=     1.9997

       N       E                     dE             d eps       ncg     rms          rms(c)
...
DAV:  12    -0.106999868794E+04    0.13721E-01   -0.77644E-02  1072   0.897E-01    0.252E-01
DAV:  13    -0.107000043232E+04   -0.17444E-02   -0.51952E-02  1144   0.514E-01    0.168E-01
DAV:  14    -0.106999953538E+04    0.89694E-03   -0.41194E-03  1080   0.233E-01    0.131E-01
DAV:  15    -0.106999883280E+04    0.70258E-03   -0.25488E-03  1008   0.170E-01    0.702E-02
DAV:  16    -0.106999861251E+04    0.22029E-03   -0.21035E-03  1032   0.137E-01    0.463E-02
DAV:  17    -0.106999860293E+04    0.95760E-05   -0.81481E-04   840   0.759E-02
   1 F= -.10699986E+04 E0= -.10699986E+04  d E =-.234694E-14  mag=     1.9997

  free  energy   TOTEN  =     -1069.99860293 eV
  energy  without entropy=    -1069.99860293  energy(sigma->0) =    -1069.99860293
```

With the other k-point the same atoms gave this.

```
   1 F= -.10699898E+04 E0= -.10699898E+04  d E =-.478436E-15  mag=     2.0003
```

Among the native defects, the two relaxed states gave these values.

| State | E_defect − E_perfect (eV) | Far atoms' constant (V) | E_corr (eV) | E_f against the pure elements, at E_F = 0 (eV) |
|---|---|---|---|---|
| Cs vacancy at −1 | 27.042 | 0.086 | 0.240 | 2.41 |
| H vacancy at +1 | 1.837 | −0.012 | 0.166 | −1.08 |

The pair's cell lies −1069.9986 − (−1099.7685) = 29.770 eV from the perfect one, and its largest force ended at 0.097 eV/Å. The relaxation and the second sampling of k took 111 min of wall time on 16 CPU cores. Far apart the two are cheapest at charges −1 and +1, where they cost (27.042) + (0.240) + (1.837) + (0.166) = 29.286 eV, counting each one's difference and its correction. Two such point charges attract by 0.525 eV among their images and by 0.519 eV alone, so +0.006 eV is added to the pair's cell. Their binding energy is 29.286 − (29.776) = −0.49 ± 0.08 eV, where a positive value means that they attract. The error bar covers the k-points, the corrections and the three relaxations, and leaves out strain between images and the functional. With the removed atoms returned to their reservoirs, the pair costs 1.27 eV when fixed by the rival phases.

At the undoped crystal's Fermi level at 600 K a lone defect can take another charge. In their lowest charges there, the two cost 0.70 eV when fixed by the rival phases, so against those the neutral pair is bound by −0.57 eV. A charged pair wasn't tried, and could bind more.

## The Fe-on-Ga antisite with the Ga-on-Fe antisite

The two sites are 6.49 Å apart in the perfect crystal. VASP printed this energy after each step of the relaxation, in eV, and then these last iterations.

```
   1 F= -.10962295E+04 E0= -.10962295E+04  d E =-.108805E-17  mag=     5.9977
   1 F= -.10973326E+04 E0= -.10973326E+04  d E =-.109733E+04  mag=     6.0000
   2 F= -.10973255E+04 E0= -.10973255E+04  d E =-.109733E+04  mag=     6.0000
   3 F= -.10974268E+04 E0= -.10974268E+04  d E =-.109743E+04  mag=     6.0000
   4 F= -.10974082E+04 E0= -.10974082E+04  d E =-.109741E+04  mag=     6.0000
   5 F= -.10974536E+04 E0= -.10974536E+04  d E =-.109745E+04  mag=     6.0000
   6 F= -.10974515E+04 E0= -.10974515E+04  d E =-.109745E+04  mag=     6.0000
   7 F= -.10974615E+04 E0= -.10974615E+04  d E =-.109746E+04  mag=     6.0000
   8 F= -.10974628E+04 E0= -.10974628E+04  d E =-.109746E+04  mag=     6.0000
   9 F= -.10974675E+04 E0= -.10974675E+04  d E =-.109747E+04  mag=     6.0000
  10 F= -.10974706E+04 E0= -.10974706E+04  d E =-.109747E+04  mag=     6.0000
  11 F= -.10974731E+04 E0= -.10974731E+04  d E =-.109747E+04  mag=     6.0000
   1 F= -.10974746E+04 E0= -.10974746E+04  d E =-.138999E-38  mag=     6.0000

       N       E                     dE             d eps       ncg     rms          rms(c)
...
DAV:   4    -0.109747380898E+04    0.34047E-01   -0.30241E-01  1264   0.137E+00    0.367E-01
DAV:   5    -0.109747672303E+04   -0.29141E-02   -0.31887E-02  1080   0.472E-01    0.373E-01
DAV:   6    -0.109747609206E+04    0.63097E-03   -0.32226E-03  1256   0.170E-01    0.268E-01
DAV:   7    -0.109747460393E+04    0.14881E-02   -0.40309E-03  1040   0.239E-01    0.893E-02
DAV:   8    -0.109747457011E+04    0.33819E-04   -0.26589E-03  1088   0.125E-01    0.737E-02
DAV:   9    -0.109747461085E+04   -0.40739E-04   -0.41917E-04   584   0.640E-02
   1 F= -.10974746E+04 E0= -.10974746E+04  d E =-.138999E-38  mag=     6.0000

  free  energy   TOTEN  =     -1097.47461085 eV
  energy  without entropy=    -1097.47461085  energy(sigma->0) =    -1097.47461085
```

With the other k-point the same atoms gave this.

```
   1 F= -.10974718E+04 E0= -.10974718E+04  d E =-.726806E-21  mag=     6.0001
```

Among the native defects, the two relaxed states gave these values.

| State | E_defect − E_perfect (eV) | Far atoms' constant (V) | E_corr (eV) | E_f against the pure elements, at E_F = 0 (eV) |
|---|---|---|---|---|
| Fe-on-Ga antisite at 0 | 0.149 | 0.000 | 0.000 | 2.19 |
| Ga-on-Fe antisite at 0 | 1.692 | 0.000 | 0.000 | −0.35 |

The pair's cell lies −1097.4746 − (−1099.7685) = 2.294 eV from the perfect one, and its largest force ended at 0.074 eV/Å. The relaxation and the second sampling of k took 37 min of wall time on 16 CPU cores. Far apart the two are cheapest at charges 0 and 0, where they cost (0.149) + (0.000) + (1.692) + (0.000) = 1.841 eV, counting each one's difference and its correction. Their binding energy is 1.841 − (2.294) = −0.45 ± 0.19 eV, where a positive value means that they attract. The error bar covers the k-points, the corrections and the three relaxations, and leaves out strain between images and the functional. An exchange adds and removes nothing, so the pair costs 2.29 eV under any conditions.

At the undoped crystal's Fermi level at 600 K a lone defect can take another charge. In their lowest charges there, the two cost 1.05 eV when fixed by the rival phases, so against those the neutral pair is bound by −1.25 eV. A charged pair wasn't tried, and could bind more.

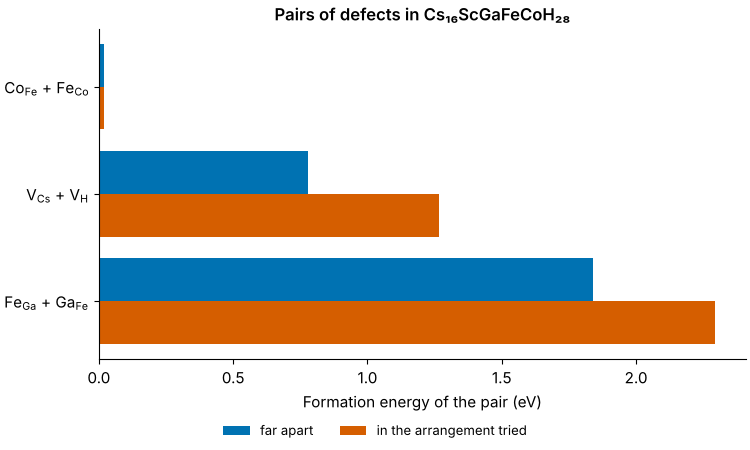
Each neutral pair's formation energy with its two defects far apart, and with the second on the nearest site of its kind to the first one's chosen site, which needn't be the closest pair in the crystal. The difference is their binding energy. A subscript is the site.

One arrangement of each pair was tried: the first defect on its chosen site, and the second on the nearest to that, which needn't be its own best. Another may bind more strongly.

## Warnings and later runs

These are from the report's output for this calculation, and apply here too.

warning: the charge corrections use F2-1's static permittivity, which is in doubt, as it is that of intermediate-spin iron with the large U
